# The orderings of AgB3PbF12 on framework F2

The nominal charges in AgB3PbF12 are Ag +1, B +3, Pb +2 and F -1. This lists ways in which its elements can be arranged on one framework, each relaxed, atoms and cell together. These energies come from a learned interatomic potential, not from DFT, and are for static structures at zero pressure.

Framework F2 was taken from state S5. In its cell of 34 atoms, Ag and Pb share sites, which gives 6 arrangements. With the shared sites taken as alike it has space group P-1, and 2 symmetry operations map the cell on itself. Symmetry leaves 4 distinct ones, and all were relaxed.

The mean cell, in Å and degrees: a 6.467, b 7.314, c 9.754, α 106.1, β 99.7, γ 89.3
Its other atoms, in fractional coordinates:
B 0.231 0.157 0.976
B 0.322 0.567 0.738
B 0.269 0.784 0.427
B 0.768 0.845 0.025
B 0.679 0.433 0.262
B 0.731 0.214 0.573
F 0.559 0.823 0.030
F 0.607 0.564 0.186
F 0.802 0.394 0.670
F 0.148 0.339 0.027
F 0.395 0.434 0.813
F 0.198 0.605 0.330
F 0.853 0.664 0.973
F 0.817 0.315 0.182
F 0.858 0.158 0.470
F 0.440 0.177 0.969
F 0.489 0.673 0.727
F 0.477 0.778 0.484
F 0.881 0.930 0.159
F 0.512 0.327 0.273
F 0.524 0.221 0.515
F 0.117 0.072 0.842
F 0.183 0.683 0.818
F 0.144 0.840 0.531
F 0.748 0.087 0.662
F 0.790 0.948 0.926
F 0.794 0.522 0.396
F 0.251 0.913 0.339
F 0.209 0.055 0.075
F 0.207 0.477 0.603
The shared sites:
1 0.257 0.694 0.089
2 0.743 0.309 0.912
3 0.164 0.252 0.351
4 0.836 0.747 0.649

Each line gives the elements on the shared sites in that order, the space group before relaxing if it isn't P1, the number of arrangements that symmetry makes the same as this one, the relaxed volume in Å³/atom, and the energy in meV per atom above the lowest state of AgB3PbF12 that the search found. 

Ag Ag Pb Pb, P-1, ×1, 12.73, +4.3
Pb Ag Pb Ag, ×2, 13.00, +17.4
Pb Pb Ag Ag, P-1, ×1, 13.01, +21.2
Pb Ag Ag Pb, ×2, 12.77, +16.3

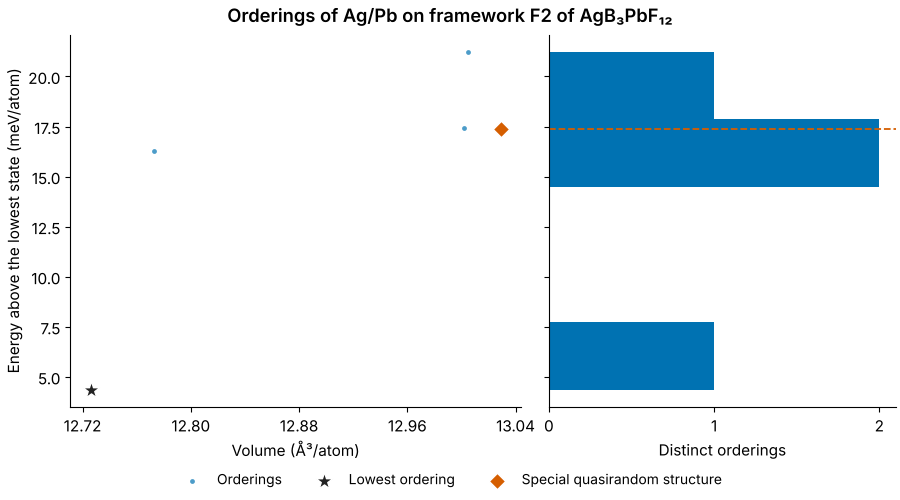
The 4 distinct orderings of Ag/Pb in the 34-atom cell of framework F2 lie from +4.3 to +21.2 meV/atom once relaxed. The special quasirandom structure lies at +17.4. The mean over all arrangements is +15.5.
